# Polymorphs under pressure: AcV9Sn2, polymorph F1

DFT here is VASP in r²SCAN+rVV10.

AcV9Sn2 is treated as an alloy, with no charges.

## The polymorphs of AcV9Sn2 under pressure

Pressure favours the denser polymorph, since its free energy rises at a rate equal to its volume. All are counted from F1, which has the lowest free energy at 300 K among those calculated in DFT, though it need not have the lowest static energy. To first order, one that lies ΔF above it and differs in volume by ΔV overtakes it at P = −ΔF/ΔV, where one GPa times one Å³ is 6.2415 meV. The static energy ΔE gives a second estimate, without vibrations or the orderings' entropy.

No new runs are needed for this. A static energy is that of the polymorph's lowest state, as it was relaxed for the ranking in r²SCAN+rVV10 without a U and with spins started parallel, with no spin–orbit coupling, and a volume is the mean over its states by their shares at 300 K. Some moments ended opposed in F1 and S11. The free energies are those of the polymorphs' ranking, which adds the learned potential's harmonic vibrations and the orderings' entropy to DFT's energies. A relaxation settles a volume only roughly, so a ΔV within a chosen 0.5%, here 0.09 Å³/atom, is taken to leave the crossing unresolved.

| polymorph | volume (Å³/atom) | ΔV (Å³/atom) | ΔF at 300 K (meV/atom) | static ΔE (meV/atom) | crossing at 300 K (GPa) | static crossing (GPa) |
| --- | --- | --- | --- | --- | --- | --- |
| F1 | 18.051 | 0.000 | 0.00 | 0.00 | — | — |
| S11 | 18.311 | +0.260 | +47.99 | +47.37 | none | none |

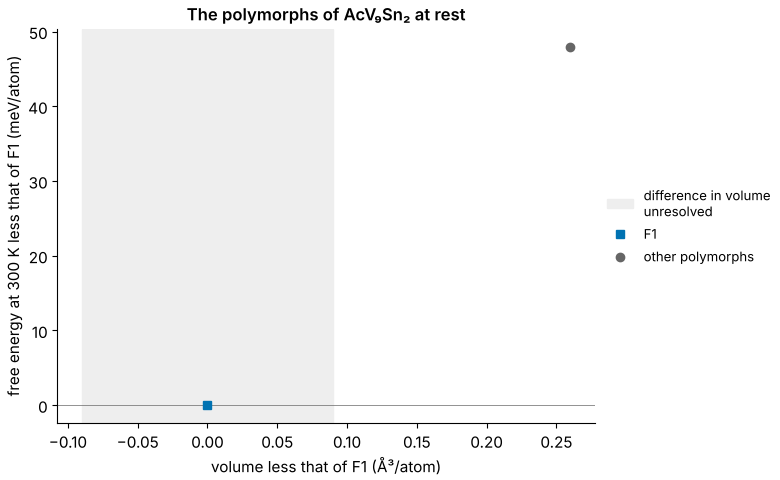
Each polymorph's free energy at 300 K against its static volume, both counted from those of F1. Pressure favours the points to the left.

First order neglects that two polymorphs may compress differently, so it holds only at a pressure that is small beside the bulk modulus. That of F1's main ordering is 106.1 GPa, and the order is followed to a fifth of it, 21.2 GPa. No polymorph that is more than 0.5% denser overtakes F1 at 300 K up to 21.2 GPa.

### How far to trust it

The thermal terms are the learned potential's and harmonic, which is poor for a polymorph with soft modes, and nothing here measures their error. The volumes are static ones at rest, so thermal expansion is left out. Only polymorphs that were calculated in DFT are compared, so a denser one that is high at rest would be missed, and so would decomposition into other compounds. The first-order comparison has no U, whose effect on that order wasn't calculated.
